# The search for the structures of BaReMo5 (part 1 of 2)

BaReMo5 is treated as an alloy, with no charges. A search relaxed 38385 starts, in cells of up to 63 atoms, and found 4138 distinct states, numbered from the lowest. These energies come from a learned interatomic potential, not from DFT, and are for static structures at zero pressure. They are in meV per atom above the lowest state. A structure is given by its space group, its conventional cell in Å and degrees, and one atom of each site, with its Wyckoff position and fractional coordinates. Wave vectors and meshes refer to the primitive cell that was calculated, which isn't always the one printed. An atom's neighbours are those within 1.2 times the distance of its nearest, with each distance scaled by the two atoms' covalent radii, and any within the sum of those radii.

## The course of the search

Of the states, 148 lie within 5 meV/atom of the lowest, 448 within 10, 626 within 25, 639 within 50 and 819 within 100. After the first search, 3 more lineages each began from starts of their own, and then all were merged. Before the merger the first search ended at +0.5 meV/atom, and the others at +112.0, +149.2 and +111.9. No start reached the lowest state directly: it came from changing or reordering another, so a lower state may well exist. Within 50 meV/atom of it, starts reached 634 states, 444 of them only once and 36 twice. By the Chao1 estimate about 2658 more in that range were missed.

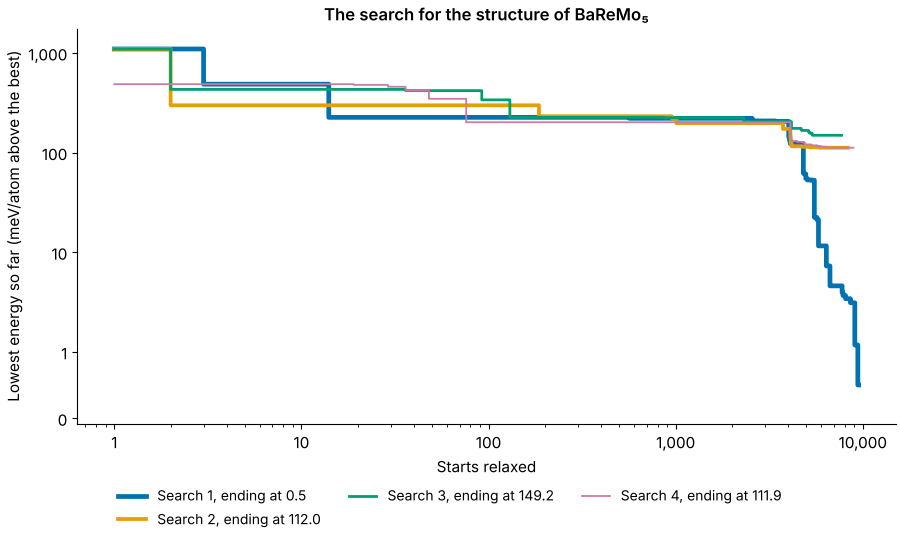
The lowest energy against the number of starts in 4 independent searches, which ended at 0.5, 112.0, 149.2 and 111.9 meV/atom above the lowest state. The curves use each state's final energy, so a curve can fall below the end that its search recorded. They were then merged, and 3,960 more starts, not shown, lowered it by 0.5 meV/atom. The energy axis is linear up to 1 meV/atom and logarithmic above.

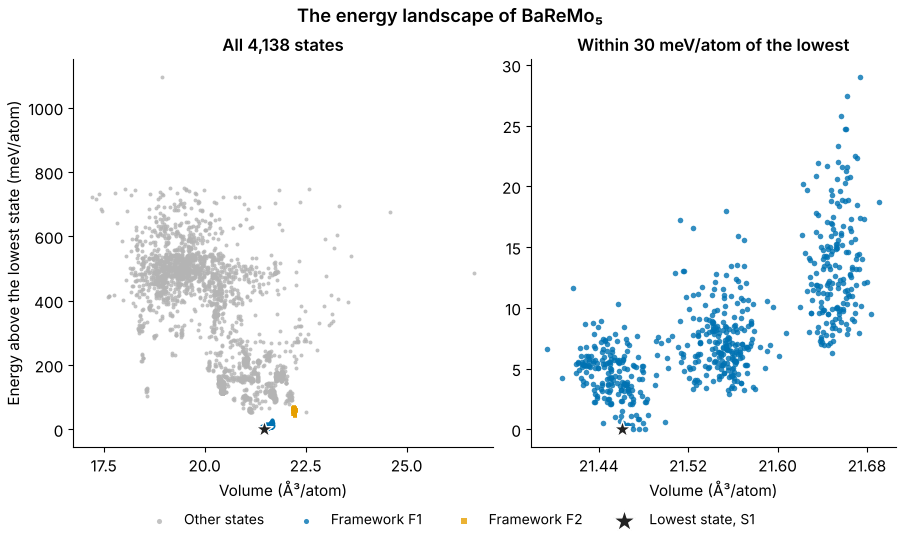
The energy and volume of the 4,138 states that the search relaxed fully, of which 629 lie within 30 meV/atom of the lowest. The lowest, S1, has space group Pm and 21.46 Å³/atom. Only the lower starts were followed to the end, so high states are under-counted. A framework's colour marks any state that loosely matches its geometry, in a cell of any size.

## The low-lying structures

S1, with 42 atoms in the cell that was calculated:
Pm; a 4.432, b 4.432, c 45.887, α 90.0, β 90.0, γ 90.0
Ba 1b 0.001 0.500 0.008
Ba 1b 0.001 0.500 0.144
Ba 1b 0.997 0.500 0.273
Ba 1a 0.502 0.000 0.946
Ba 1a 0.502 0.000 0.075
Ba 1a 0.498 0.000 0.211
Re 1a 0.502 0.000 0.851
Re 1b 0.000 0.500 0.644
Re 1b 0.999 0.500 0.506
Re 1a 0.497 0.000 0.306
Re 1b 0.002 0.500 0.913
Re 1b 0.998 0.500 0.368
Mo 1b 0.502 0.500 0.815
Mo 1b 0.502 0.500 0.884
Mo 1a 0.501 0.000 0.713
Mo 1b 0.501 0.500 0.747
Mo 1a 0.502 0.000 0.782
Mo 1b 0.500 0.500 0.609
Mo 1a 0.500 0.000 0.644
Mo 1b 0.500 0.500 0.678
Mo 1a 0.499 0.000 0.507
Mo 1b 0.499 0.500 0.541
Mo 1a 0.499 0.000 0.575
Mo 1b 0.498 0.500 0.404
Mo 1a 0.498 0.000 0.438
Mo 1b 0.498 0.500 0.472
Mo 1a 0.997 0.000 0.335
Mo 1b 0.497 0.500 0.335
Mo 1a 0.498 0.000 0.371
Mo 1a 0.002 0.000 0.815
Mo 1b 0.002 0.500 0.849
Mo 1a 0.002 0.000 0.884
Mo 1b 0.001 0.500 0.712
Mo 1a 0.001 0.000 0.747
Mo 1b 0.001 0.500 0.781
Mo 1a 0.000 0.000 0.609
Mo 1a 0.000 0.000 0.678
Mo 1a 0.999 0.000 0.541
Mo 1b 0.999 0.500 0.575
Mo 1a 0.998 0.000 0.404
Mo 1b 0.998 0.500 0.437
Mo 1a 0.998 0.000 0.472
Ba has 12 or 16 neighbours at 3.48–4.44 Å (uncounted ones from 4.34); Re has 9 to 14 neighbours at 2.58–3.48 Å; Mo has 8 or 14 neighbours at 2.58–3.59 Å (uncounted ones from 3.13).
Volume 21.46 Å³/atom. Energy 0.0 meV/atom.

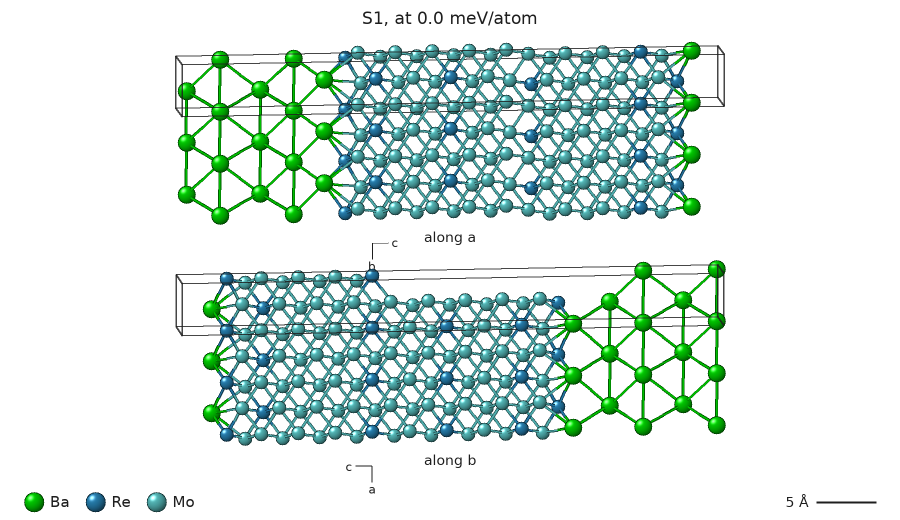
S1, at 0.0 meV/atom, seen along a (above) and along b (below), with its conventional cell outlined.

S2, with 42 atoms in the cell that was calculated:
P4mm; a 4.432, b 4.432, c 45.936, α 90.0, β 90.0, γ 90.0
Ba 1a 0.000 0.000 0.008
Ba 1a 0.000 0.000 0.144
Ba 1a 0.000 0.000 0.274
Ba 1b 0.500 0.500 0.946
Ba 1b 0.500 0.500 0.075
Ba 1b 0.500 0.500 0.212
Re 1b 0.500 0.500 0.851
Re 1a 0.000 0.000 0.712
Re 1a 0.000 0.000 0.576
Re 1b 0.500 0.500 0.307
Re 1a 0.000 0.000 0.913
Re 1a 0.000 0.000 0.368
Mo 2c 0.000 0.500 0.815
Mo 2c 0.000 0.500 0.884
Mo 1b 0.500 0.500 0.713
Mo 2c 0.000 0.500 0.747
Mo 1b 0.500 0.500 0.782
Mo 2c 0.000 0.500 0.610
Mo 1b 0.500 0.500 0.644
Mo 2c 0.000 0.500 0.678
Mo 1b 0.500 0.500 0.507
Mo 2c 0.000 0.500 0.541
Mo 1b 0.500 0.500 0.576
Mo 2c 0.000 0.500 0.404
Mo 1b 0.500 0.500 0.439
Mo 2c 0.000 0.500 0.473
Mo 2c 0.500 0.000 0.335
Mo 1b 0.500 0.500 0.371
Mo 1a 0.000 0.000 0.848
Mo 1a 0.000 0.000 0.781
Mo 1a 0.000 0.000 0.644
Mo 1a 0.000 0.000 0.507
Mo 1a 0.000 0.000 0.438
Ba has 12 or 16 neighbours at 3.48–4.44 Å (uncounted ones from 4.34); Re has 9 to 14 neighbours at 2.58–3.48 Å; Mo has 8 or 14 neighbours at 2.58–3.59 Å (uncounted ones from 3.13).
Volume 21.48 Å³/atom. Energy 0.0 meV/atom.

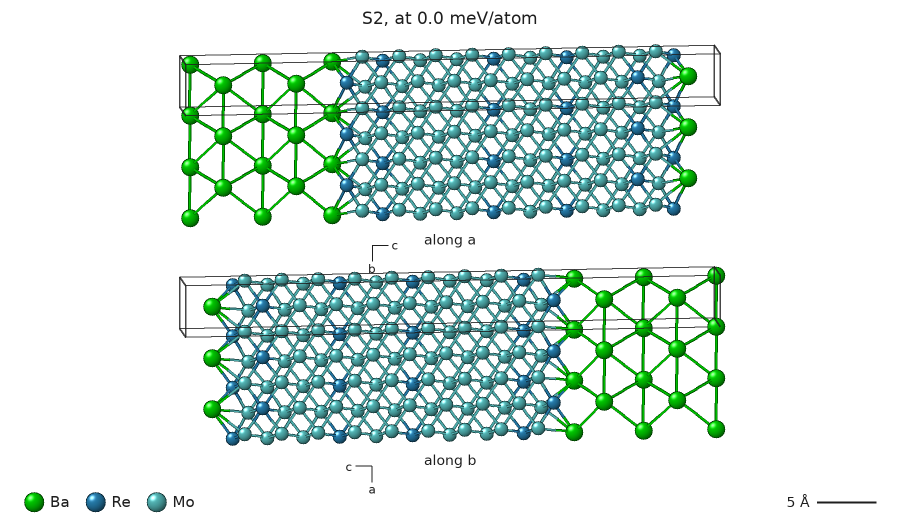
S2, at 0.0 meV/atom, seen along a (above) and along b (below), with its conventional cell outlined.

S3, with 42 atoms in the cell that was calculated:
Pm; a 4.432, b 4.432, c 45.921, α 90.0, β 90.0, γ 90.0
Ba 1a 0.999 0.000 0.008
Ba 1a 0.997 0.000 0.144
Ba 1a 0.998 0.000 0.274
Ba 1b 0.501 0.500 0.946
Ba 1b 0.497 0.500 0.076
Ba 1b 0.497 0.500 0.212
Re 1b 0.501 0.500 0.851
Re 1b 0.501 0.500 0.713
Re 1b 0.499 0.500 0.507
Re 1b 0.498 0.500 0.307
Re 1a 0.001 0.000 0.913
Re 1a 0.998 0.000 0.368
Mo 1b 0.001 0.500 0.816
Mo 1b 0.001 0.500 0.884
Mo 1b 0.001 0.500 0.747
Mo 1b 0.501 0.500 0.782
Mo 1b 0.000 0.500 0.610
Mo 1b 0.500 0.500 0.644
Mo 1b 0.000 0.500 0.679
Mo 1b 0.000 0.500 0.541
Mo 1b 0.500 0.500 0.576
Mo 1b 0.999 0.500 0.404
Mo 1b 0.499 0.500 0.439
Mo 1b 0.999 0.500 0.473
Mo 1a 0.498 0.000 0.335
Mo 1b 0.998 0.500 0.335
Mo 1b 0.498 0.500 0.371
Mo 1a 0.501 0.000 0.816
Mo 1a 0.001 0.000 0.849
Mo 1a 0.501 0.000 0.884
Mo 1a 0.001 0.000 0.713
Mo 1a 0.501 0.000 0.747
Mo 1a 0.001 0.000 0.781
Mo 1a 0.500 0.000 0.610
Mo 1a 0.000 0.000 0.644
Mo 1a 0.500 0.000 0.679
Mo 1a 0.999 0.000 0.507
Mo 1a 0.500 0.000 0.541
Mo 1a 0.000 0.000 0.575
Mo 1a 0.499 0.000 0.404
Mo 1a 0.999 0.000 0.438
Mo 1a 0.499 0.000 0.473
Ba has 12 or 16 neighbours at 3.48–4.44 Å (uncounted ones from 4.34); Re has 9 to 14 neighbours at 2.58–3.48 Å; Mo has 8 or 14 neighbours at 2.58–3.59 Å (uncounted ones from 3.13).
Volume 21.48 Å³/atom. Energy 0.0 meV/atom.

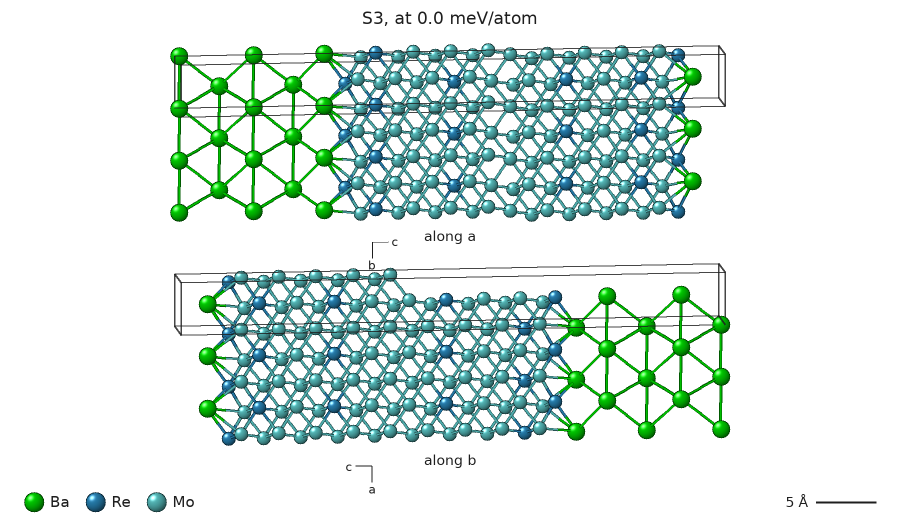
S3, at 0.0 meV/atom, seen along a (above) and along b (below), with its conventional cell outlined.

S4, with 42 atoms in the cell that was calculated:
Pm; a 4.432, b 4.432, c 45.911, α 90.0, β 90.0, γ 90.0
Ba 1b 0.999 0.500 0.008
Ba 1b 0.997 0.500 0.144
Ba 1b 0.998 0.500 0.274
Ba 1a 0.501 0.000 0.946
Ba 1a 0.498 0.000 0.076
Ba 1a 0.497 0.000 0.212
Re 1a 0.501 0.000 0.851
Re 1b 0.501 0.500 0.678
Re 1b 0.000 0.500 0.507
Re 1a 0.499 0.000 0.307
Re 1b 0.001 0.500 0.913
Re 1b 0.999 0.500 0.368
Mo 1a 0.001 0.000 0.816
Mo 1a 0.001 0.000 0.884
Mo 1a 0.501 0.000 0.713
Mo 1a 0.001 0.000 0.747
Mo 1a 0.501 0.000 0.782
Mo 1a 0.000 0.000 0.610
Mo 1a 0.500 0.000 0.644
Mo 1a 0.001 0.000 0.678
Mo 1a 0.500 0.000 0.507
Mo 1a 0.000 0.000 0.541
Mo 1a 0.500 0.000 0.576
Mo 1a 0.999 0.000 0.404
Mo 1a 0.499 0.000 0.439
Mo 1a 0.000 0.000 0.472
Mo 1b 0.499 0.500 0.335
Mo 1a 0.999 0.000 0.335
Mo 1a 0.499 0.000 0.371
Mo 1b 0.501 0.500 0.816
Mo 1b 0.001 0.500 0.849
Mo 1b 0.501 0.500 0.884
Mo 1b 0.001 0.500 0.712
Mo 1b 0.501 0.500 0.747
Mo 1b 0.001 0.500 0.781
Mo 1b 0.500 0.500 0.610
Mo 1b 0.000 0.500 0.644
Mo 1b 0.500 0.500 0.541
Mo 1b 0.000 0.500 0.575
Mo 1b 0.499 0.500 0.404
Mo 1b 0.999 0.500 0.438
Mo 1b 0.500 0.500 0.472
Ba has 12 or 16 neighbours at 3.48–4.44 Å (uncounted ones from 4.34); Re has 9 to 14 neighbours at 2.57–3.48 Å; Mo has 8 or 14 neighbours at 2.57–3.59 Å (uncounted ones from 3.13).
Volume 21.47 Å³/atom. Energy +0.1 meV/atom.

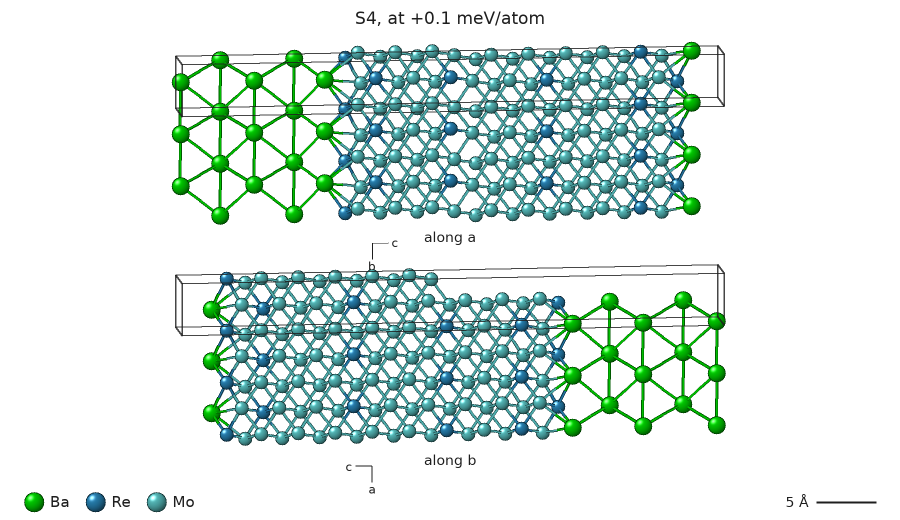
S4, at +0.1 meV/atom, seen along a (above) and along b (below), with its conventional cell outlined.

S5, with 42 atoms in the cell that was calculated:
P1; a 4.432, b 4.432, c 45.889, α 90.0, β 89.9, γ 90.0
Ba 0.025 0.500 0.992
Ba 0.023 0.499 0.856
Ba 0.017 0.498 0.727
Ba 0.526 0.002 0.054
Ba 0.525 0.000 0.925
Ba 0.520 0.999 0.789
Re 0.524 0.002 0.149
Re 0.521 0.500 0.391
Re 0.019 0.499 0.494
Re 0.516 0.998 0.694
Re 0.025 0.502 0.087
Re 0.017 0.498 0.632
Mo 0.524 0.502 0.185
Mo 0.525 0.502 0.116
Mo 0.022 0.001 0.322
Mo 0.523 0.501 0.253
Mo 0.523 0.001 0.218
Mo 0.021 0.500 0.357
Mo 0.521 0.000 0.356
Mo 0.522 0.501 0.322
Mo 0.519 0.999 0.493
Mo 0.520 0.500 0.459
Mo 0.021 0.000 0.391
Mo 0.517 0.499 0.596
Mo 0.518 0.999 0.562
Mo 0.518 0.499 0.528
Mo 0.016 0.998 0.665
Mo 0.516 0.498 0.665
Mo 0.517 0.998 0.629
Mo 0.024 0.002 0.185
Mo 0.024 0.502 0.151
Mo 0.025 0.002 0.116
Mo 0.022 0.501 0.288
Mo 0.023 0.001 0.253
Mo 0.023 0.501 0.219
Mo 0.520 0.000 0.425
Mo 0.522 0.001 0.287
Mo 0.020 0.000 0.459
Mo 0.020 0.500 0.425
Mo 0.017 0.999 0.596
Mo 0.018 0.499 0.563
Mo 0.018 0.999 0.528
Ba has 12 or 16 neighbours at 3.48–4.45 Å (uncounted ones from 4.34); Re has 9 to 14 neighbours at 2.57–3.48 Å; Mo has 8 or 14 neighbours at 2.57–3.59 Å (uncounted ones from 3.13).
Volume 21.46 Å³/atom. Energy +0.3 meV/atom.

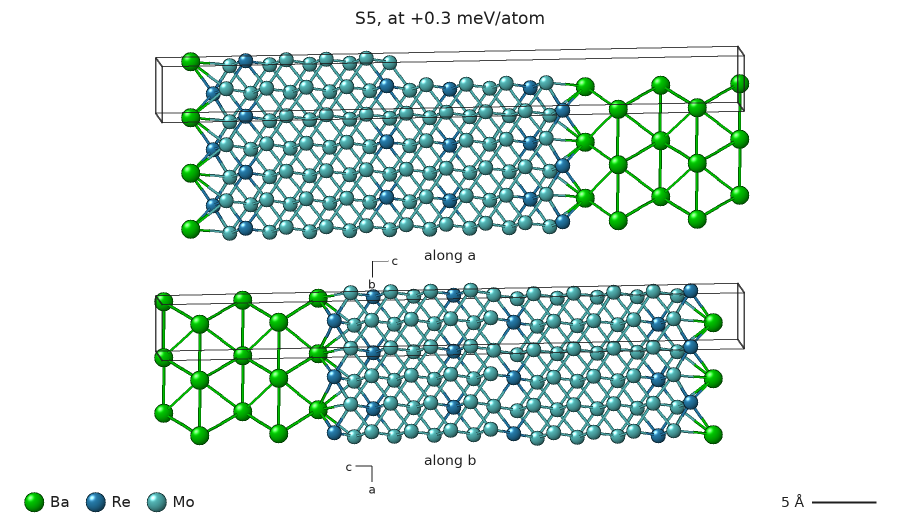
S5, at +0.3 meV/atom, seen along a (above) and along b (below), with its conventional cell outlined.

S6, with 42 atoms in the cell that was calculated:
Pm; a 4.432, b 4.432, c 45.899, α 90.0, β 90.0, γ 90.0
Ba 1b 0.502 0.500 0.992
Ba 1b 0.503 0.500 0.856
Ba 1b 0.502 0.500 0.726
Ba 1a 0.000 0.000 0.054
Ba 1a 0.003 0.000 0.924
Ba 1a 0.003 0.000 0.788
Re 1a 0.000 0.000 0.148
Re 1a 0.500 0.000 0.459
Re 1b 0.500 0.500 0.356
Re 1a 0.001 0.000 0.693
Re 1b 0.500 0.500 0.087
Re 1b 0.500 0.500 0.632
Mo 1a 0.500 0.000 0.184
Mo 1a 0.500 0.000 0.115
Mo 1a 0.000 0.000 0.287
Mo 1a 0.500 0.000 0.253
Mo 1a 0.000 0.000 0.218
Mo 1a 0.500 0.000 0.390
Mo 1a 0.000 0.000 0.356
Mo 1a 0.500 0.000 0.322
Mo 1a 0.000 0.000 0.493
Mo 1a 0.000 0.000 0.424
Mo 1a 0.500 0.000 0.596
Mo 1a 0.000 0.000 0.561
Mo 1a 0.500 0.000 0.527
Mo 1b 0.001 0.500 0.665
Mo 1a 0.501 0.000 0.665
Mo 1a 0.000 0.000 0.629
Mo 1b 0.000 0.500 0.184
Mo 1b 0.500 0.500 0.151
Mo 1b 0.000 0.500 0.115
Mo 1b 0.500 0.500 0.287
Mo 1b 0.000 0.500 0.253
Mo 1b 0.500 0.500 0.219
Mo 1b 0.000 0.500 0.390
Mo 1b 0.000 0.500 0.321
Mo 1b 0.500 0.500 0.493
Mo 1b 0.000 0.500 0.459
Mo 1b 0.500 0.500 0.424
Mo 1b 0.000 0.500 0.596
Mo 1b 0.500 0.500 0.562
Mo 1b 0.000 0.500 0.527
Ba has 12 or 16 neighbours at 3.48–4.44 Å (uncounted ones from 4.34); Re has 9 to 14 neighbours at 2.57–3.48 Å; Mo has 8 or 14 neighbours at 2.57–3.59 Å (uncounted ones from 3.13).
Volume 21.46 Å³/atom. Energy +0.3 meV/atom.

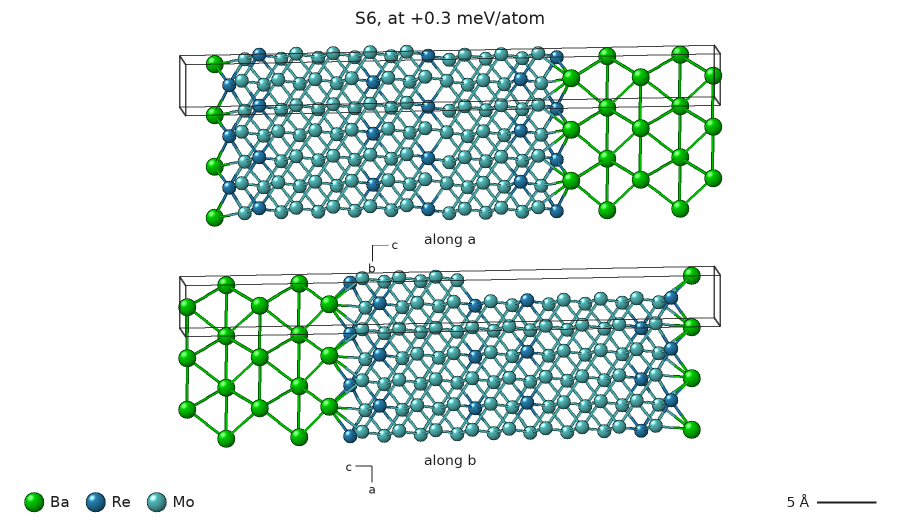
S6, at +0.3 meV/atom, seen along a (above) and along b (below), with its conventional cell outlined.

S7, with 42 atoms in the cell that was calculated:
Pm; a 4.432, b 4.432, c 45.907, α 90.0, β 90.0, γ 90.0
Ba 1a 0.502 0.000 0.992
Ba 1a 0.504 0.000 0.856
Ba 1a 0.503 0.000 0.726
Ba 1b 0.000 0.500 0.054
Ba 1b 0.003 0.500 0.925
Ba 1b 0.004 0.500 0.788
Re 1b 0.999 0.500 0.148
Re 1b 0.000 0.500 0.356
Re 1a 0.002 0.000 0.527
Re 1b 0.002 0.500 0.693
Re 1a 0.499 0.000 0.087
Re 1a 0.502 0.000 0.632
Mo 1b 0.499 0.500 0.184
Mo 1b 0.499 0.500 0.115
Mo 1b 0.000 0.500 0.287
Mo 1b 0.499 0.500 0.253
Mo 1b 0.999 0.500 0.218
Mo 1b 0.500 0.500 0.390
Mo 1b 0.500 0.500 0.322
Mo 1b 0.001 0.500 0.493
Mo 1b 0.501 0.500 0.459
Mo 1b 0.001 0.500 0.424
Mo 1b 0.502 0.500 0.596
Mo 1b 0.002 0.500 0.561
Mo 1b 0.502 0.500 0.527
Mo 1a 0.002 0.000 0.665
Mo 1b 0.502 0.500 0.665
Mo 1b 0.002 0.500 0.629
Mo 1a 0.999 0.000 0.184
Mo 1a 0.499 0.000 0.151
Mo 1a 0.999 0.000 0.115
Mo 1a 0.500 0.000 0.287
Mo 1a 0.999 0.000 0.253
Mo 1a 0.499 0.000 0.219
Mo 1a 0.000 0.000 0.390
Mo 1a 0.500 0.000 0.356
Mo 1a 0.000 0.000 0.322
Mo 1a 0.501 0.000 0.493
Mo 1a 0.001 0.000 0.459
Mo 1a 0.501 0.000 0.425
Mo 1a 0.002 0.000 0.596
Mo 1a 0.502 0.000 0.562
Ba has 12 or 16 neighbours at 3.48–4.44 Å (uncounted ones from 4.34); Re has 9 to 14 neighbours at 2.57–3.48 Å; Mo has 8 or 14 neighbours at 2.57–3.59 Å (uncounted ones from 3.13).
Volume 21.47 Å³/atom. Energy +0.4 meV/atom.

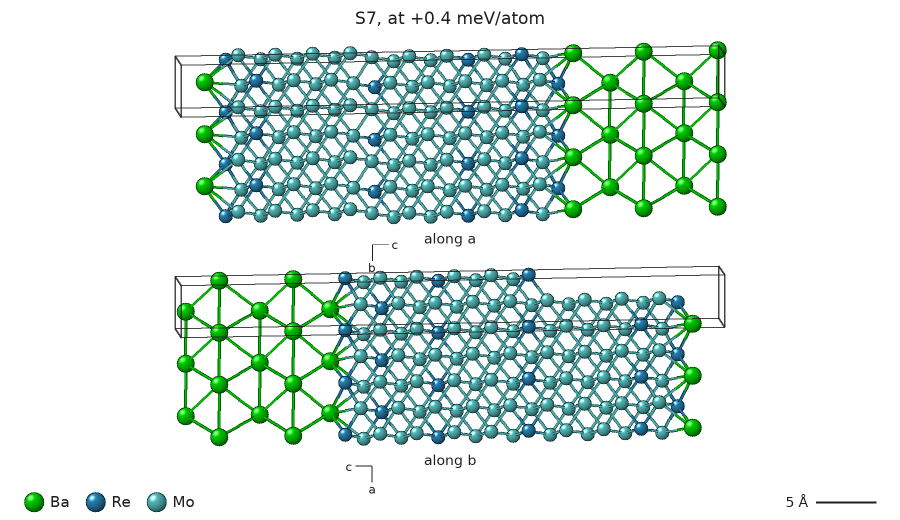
S7, at +0.4 meV/atom, seen along a (above) and along b (below), with its conventional cell outlined.

S8, with 42 atoms in the cell that was calculated:
P1; a 4.432, b 4.432, c 45.895, α 90.0, β 90.0, γ 90.0
Ba 0.012 0.985 0.008
Ba 0.011 0.984 0.144
Ba 0.009 0.987 0.274
Ba 0.513 0.488 0.946
Ba 0.512 0.484 0.076
Ba 0.510 0.486 0.212
Re 0.513 0.489 0.852
Re 0.012 0.489 0.748
Re 0.010 0.989 0.507
Re 0.508 0.488 0.307
Re 0.013 0.988 0.913
Re 0.009 0.988 0.368
Mo 0.013 0.489 0.816
Mo 0.013 0.488 0.885
Mo 0.512 0.489 0.713
Mo 0.012 0.989 0.781
Mo 0.512 0.489 0.782
Mo 0.011 0.489 0.610
Mo 0.512 0.489 0.645
Mo 0.012 0.489 0.679
Mo 0.510 0.489 0.507
Mo 0.011 0.489 0.541
Mo 0.511 0.489 0.576
Mo 0.009 0.489 0.404
Mo 0.510 0.489 0.439
Mo 0.010 0.489 0.473
Mo 0.509 0.988 0.335
Mo 0.009 0.488 0.335
Mo 0.509 0.488 0.371
Mo 0.513 0.989 0.816
Mo 0.013 0.989 0.849
Mo 0.513 0.988 0.885
Mo 0.012 0.989 0.713
Mo 0.512 0.989 0.748
Mo 0.511 0.989 0.610
Mo 0.012 0.989 0.644
Mo 0.512 0.989 0.679
Mo 0.511 0.989 0.541
Mo 0.011 0.989 0.576
Mo 0.509 0.989 0.404
Mo 0.010 0.989 0.438
Mo 0.510 0.989 0.473
Ba has 12 or 16 neighbours at 3.48–4.44 Å (uncounted ones from 4.34); Re has 9 to 14 neighbours at 2.57–3.48 Å; Mo has 8 or 14 neighbours at 2.57–3.59 Å (uncounted ones from 3.13).
Volume 21.47 Å³/atom. Energy +0.4 meV/atom.

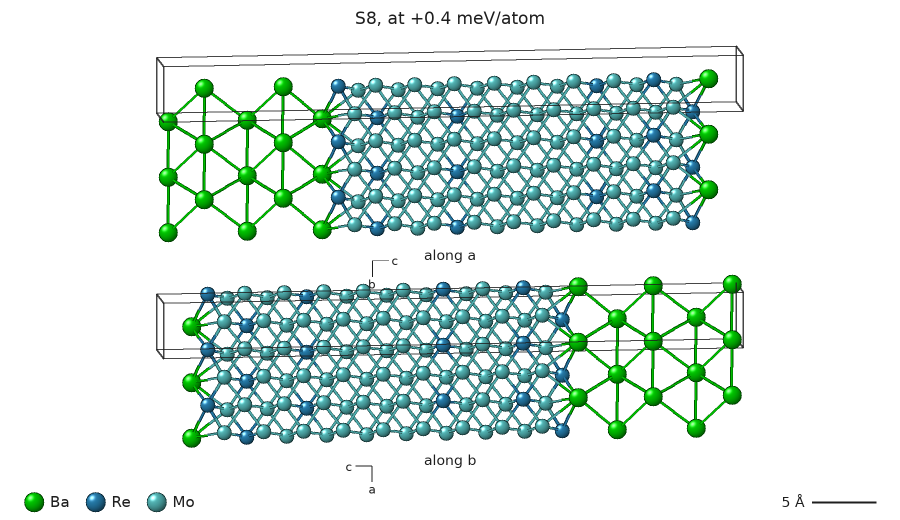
S8, at +0.4 meV/atom, seen along a (above) and along b (below), with its conventional cell outlined.

S9, with 42 atoms in the cell that was calculated:
P4mm; a 4.432, b 4.432, c 45.931, α 90.0, β 90.0, γ 90.0
Ba 1a 0.000 0.000 0.992
Ba 1a 0.000 0.000 0.856
Ba 1a 0.000 0.000 0.726
Ba 1b 0.500 0.500 0.054
Ba 1b 0.500 0.500 0.924
Ba 1b 0.500 0.500 0.788
Re 1b 0.500 0.500 0.149
Re 1a 0.000 0.000 0.219
Re 1a 0.000 0.000 0.494
Re 1b 0.500 0.500 0.693
Re 1a 0.000 0.000 0.087
Re 1a 0.000 0.000 0.632
Mo 2c 0.000 0.500 0.185
Mo 2c 0.000 0.500 0.116
Mo 1b 0.500 0.500 0.287
Mo 2c 0.000 0.500 0.253
Mo 1b 0.500 0.500 0.218
Mo 2c 0.000 0.500 0.390
Mo 1b 0.500 0.500 0.356
Mo 2c 0.000 0.500 0.322
Mo 1b 0.500 0.500 0.493
Mo 2c 0.000 0.500 0.459
Mo 1b 0.500 0.500 0.425
Mo 2c 0.000 0.500 0.596
Mo 1b 0.500 0.500 0.561
Mo 2c 0.000 0.500 0.528
Mo 2c 0.500 0.000 0.665
Mo 1b 0.500 0.500 0.629
Mo 1a 0.000 0.000 0.152
Mo 1a 0.000 0.000 0.288
Mo 1a 0.000 0.000 0.356
Mo 1a 0.000 0.000 0.425
Mo 1a 0.000 0.000 0.562
Ba has 12 or 16 neighbours at 3.48–4.44 Å (uncounted ones from 4.34); Re has 9 to 14 neighbours at 2.58–3.48 Å; Mo has 8 or 14 neighbours at 2.58–3.59 Å (uncounted ones from 3.13).
Volume 21.48 Å³/atom. Energy +0.5 meV/atom.

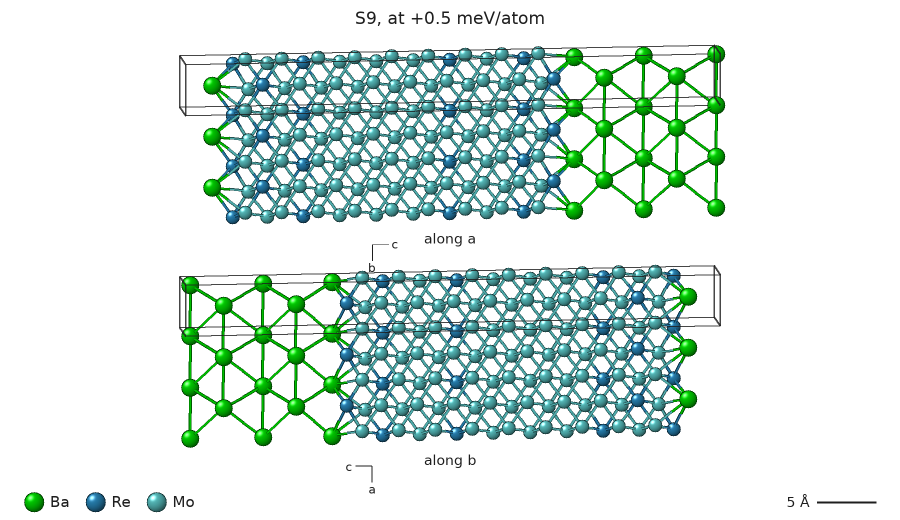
S9, at +0.5 meV/atom, seen along a (above) and along b (below), with its conventional cell outlined.

S10, with 42 atoms in the cell that was calculated:
P1; a 4.432, b 4.432, c 45.891, α 90.0, β 90.0, γ 90.0
Ba 0.501 0.005 0.992
Ba 0.503 0.006 0.856
Ba 0.504 0.004 0.726
Ba 0.000 0.502 0.054
Ba 0.003 0.506 0.924
Ba 0.005 0.505 0.788
Re 0.000 0.502 0.148
Re 0.002 0.503 0.424
Re 0.500 0.002 0.219
Re 0.004 0.504 0.693
Re 0.500 0.002 0.087
Re 0.503 0.004 0.632
Mo 0.500 0.502 0.184
Mo 0.500 0.502 0.115
Mo 0.001 0.502 0.286
Mo 0.501 0.502 0.252
Mo 0.000 0.502 0.218
Mo 0.501 0.503 0.390
Mo 0.001 0.503 0.355
Mo 0.501 0.502 0.321
Mo 0.002 0.503 0.493
Mo 0.502 0.503 0.458
Mo 0.503 0.504 0.596
Mo 0.003 0.504 0.561
Mo 0.503 0.503 0.527
Mo 0.004 0.004 0.665
Mo 0.504 0.504 0.665
Mo 0.003 0.504 0.629
Mo 0.000 0.002 0.184
Mo 0.500 0.002 0.151
Mo 0.000 0.002 0.115
Mo 0.501 0.002 0.287
Mo 0.001 0.002 0.252
Mo 0.001 0.003 0.390
Mo 0.501 0.003 0.356
Mo 0.001 0.002 0.321
Mo 0.502 0.003 0.493
Mo 0.002 0.003 0.458
Mo 0.502 0.003 0.424
Mo 0.003 0.004 0.596
Mo 0.503 0.004 0.562
Mo 0.003 0.003 0.527
Ba has 12 or 16 neighbours at 3.48–4.44 Å (uncounted ones from 4.34); Re has 9 to 14 neighbours at 2.58–3.48 Å; Mo has 8 or 14 neighbours at 2.58–3.59 Å (uncounted ones from 3.13).
Volume 21.46 Å³/atom. Energy +0.5 meV/atom.

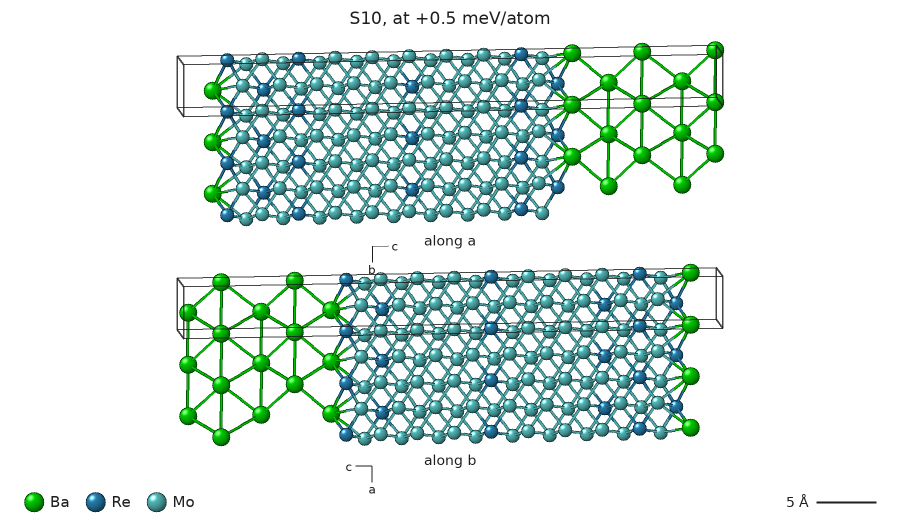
S10, at +0.5 meV/atom, seen along a (above) and along b (below), with its conventional cell outlined.

S11, with 42 atoms in the cell that was calculated:
Pmm2; a 4.432, b 4.432, c 45.851, α 90.0, β 90.0, γ 90.0
Ba 1d 0.500 0.500 0.009
Ba 1d 0.500 0.500 0.145
Ba 1d 0.500 0.500 0.274
Ba 1a 0.000 0.000 0.947
Ba 1a 0.000 0.000 0.077
Ba 1a 0.000 0.000 0.212
Re 1a 0.000 0.000 0.853
Re 1c 0.500 0.000 0.542
Re 1d 0.500 0.500 0.782
Re 1a 0.000 0.000 0.307
Re 1d 0.500 0.500 0.915
Re 1d 0.500 0.500 0.369
Mo 1c 0.500 0.000 0.817
Mo 1c 0.500 0.000 0.886
Mo 1a 0.000 0.000 0.715
Mo 1c 0.500 0.000 0.749
Mo 1a 0.000 0.000 0.784
Mo 1c 0.500 0.000 0.611
Mo 1a 0.000 0.000 0.646
Mo 1c 0.500 0.000 0.680
Mo 1a 0.000 0.000 0.508
Mo 1a 0.000 0.000 0.577
Mo 1c 0.500 0.000 0.405
Mo 1a 0.000 0.000 0.440
Mo 1c 0.500 0.000 0.473
Mo 1b 0.000 0.500 0.336
Mo 1c 0.500 0.000 0.336
Mo 1a 0.000 0.000 0.372
Mo 1b 0.000 0.500 0.817
Mo 1d 0.500 0.500 0.850
Mo 1b 0.000 0.500 0.886
Mo 1d 0.500 0.500 0.714
Mo 1b 0.000 0.500 0.749
Mo 1b 0.000 0.500 0.611
Mo 1d 0.500 0.500 0.645
Mo 1b 0.000 0.500 0.680
Mo 1d 0.500 0.500 0.508
Mo 1b 0.000 0.500 0.542
Mo 1d 0.500 0.500 0.576
Mo 1b 0.000 0.500 0.405
Mo 1d 0.500 0.500 0.439
Mo 1b 0.000 0.500 0.474
Ba has 12 or 16 neighbours at 3.48–4.43 Å (uncounted ones from 4.33); Re has 9 to 14 neighbours at 2.58–3.48 Å; Mo has 8 or 14 neighbours at 2.58–3.59 Å (uncounted ones from 3.13).
Volume 21.44 Å³/atom. Energy +0.5 meV/atom.

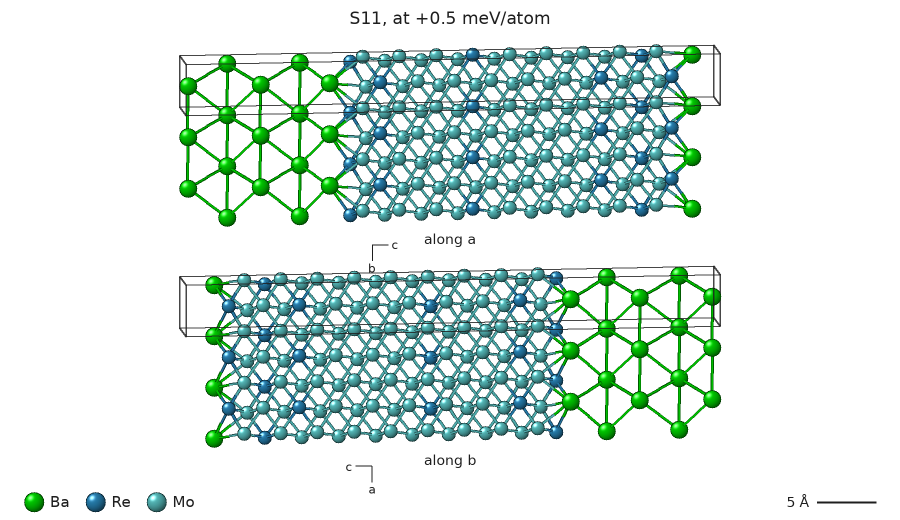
S11, at +0.5 meV/atom, seen along a (above) and along b (below), with its conventional cell outlined.

S12, with 42 atoms in the cell that was calculated:
P1; a 4.432, b 4.432, c 45.970, α 90.0, β 90.0, γ 90.0
Ba 0.468 0.000 0.011
Ba 0.466 0.001 0.147
Ba 0.466 0.998 0.278
Ba 0.968 0.499 0.949
Ba 0.967 0.501 0.079
Ba 0.966 0.500 0.215
Re 0.968 0.498 0.854
Re 0.967 0.498 0.579
Re 0.967 0.998 0.476
Re 0.966 0.498 0.311
Re 0.468 0.999 0.916
Re 0.466 0.998 0.372
Mo 0.968 0.998 0.819
Mo 0.968 0.999 0.887
Mo 0.968 0.498 0.716
Mo 0.968 0.998 0.750
Mo 0.968 0.498 0.785
Mo 0.968 0.998 0.613
Mo 0.968 0.498 0.647
Mo 0.968 0.998 0.681
Mo 0.967 0.498 0.510
Mo 0.967 0.998 0.544
Mo 0.966 0.998 0.408
Mo 0.966 0.498 0.442
Mo 0.466 0.498 0.339
Mo 0.966 0.998 0.339
Mo 0.966 0.498 0.375
Mo 0.468 0.498 0.819
Mo 0.468 0.998 0.852
Mo 0.468 0.499 0.887
Mo 0.468 0.998 0.716
Mo 0.468 0.498 0.750
Mo 0.468 0.998 0.784
Mo 0.468 0.498 0.613
Mo 0.468 0.998 0.647
Mo 0.468 0.498 0.681
Mo 0.467 0.998 0.510
Mo 0.467 0.498 0.544
Mo 0.467 0.998 0.578
Mo 0.466 0.498 0.408
Mo 0.466 0.998 0.441
Mo 0.467 0.498 0.476
Ba has 12 or 16 neighbours at 3.48–4.45 Å (uncounted ones from 4.34); Re has 9 to 14 neighbours at 2.57–3.48 Å; Mo has 8 or 14 neighbours at 2.57–3.59 Å (uncounted ones from 3.13).
Volume 21.50 Å³/atom. Energy +0.6 meV/atom.

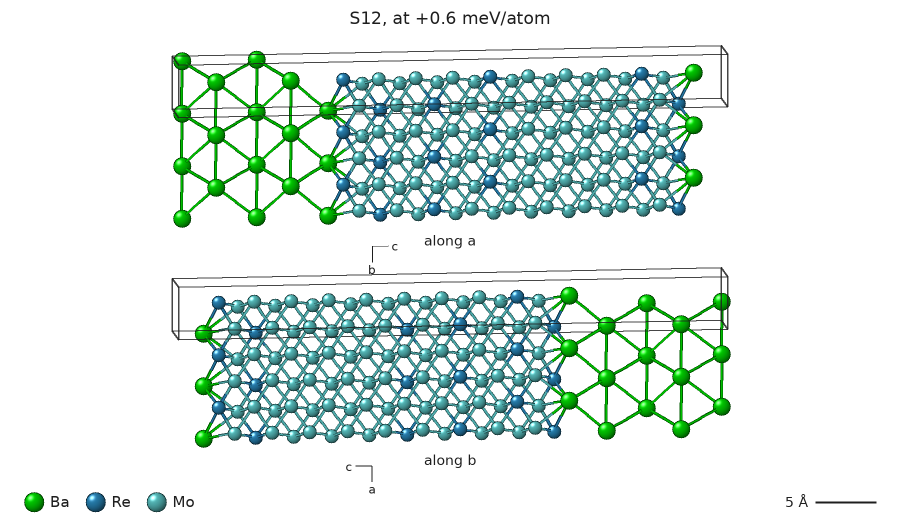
S12, at +0.6 meV/atom, seen along a (above) and along b (below), with its conventional cell outlined.

S13, with 42 atoms in the cell that was calculated:
C2; a 6.268, b 6.268, c 45.875, α 90.0, β 90.0, γ 90.0
Ba 4c 0.750 0.248 0.966
Ba 4c 0.750 0.247 0.836
Ba 4c 0.751 0.247 0.102
Re 4c 0.250 0.247 0.258
Re 4c 0.500 0.497 0.362
Re 4c 0.250 0.247 0.803
Mo 4c 0.500 0.497 0.294
Mo 4c 0.500 0.497 0.225
Mo 4c 0.250 0.247 0.397
Mo 4c 0.750 0.247 0.329
Mo 4c 0.250 0.247 0.328
Mo 2b 0.500 0.497 0.500
Mo 4c 0.250 0.247 0.465
Mo 4c 0.500 0.497 0.431
Mo 4c 0.250 0.247 0.603
Mo 4c 0.500 0.997 0.569
Mo 4c 0.250 0.247 0.534
Mo 4c 0.500 0.996 0.775
Mo 4c 0.250 0.247 0.739
Mo 4c 0.500 0.997 0.294
Mo 4c 0.500 0.997 0.362
Mo 2b 0.500 0.997 0.500
Ba has 12 or 16 neighbours at 3.48–4.43 Å (uncounted ones from 4.34); Re has 9 to 14 neighbours at 2.57–3.48 Å; Mo has 8 or 14 neighbours at 2.57–3.59 Å (uncounted ones from 3.13).
Volume 21.46 Å³/atom. Energy +0.7 meV/atom.

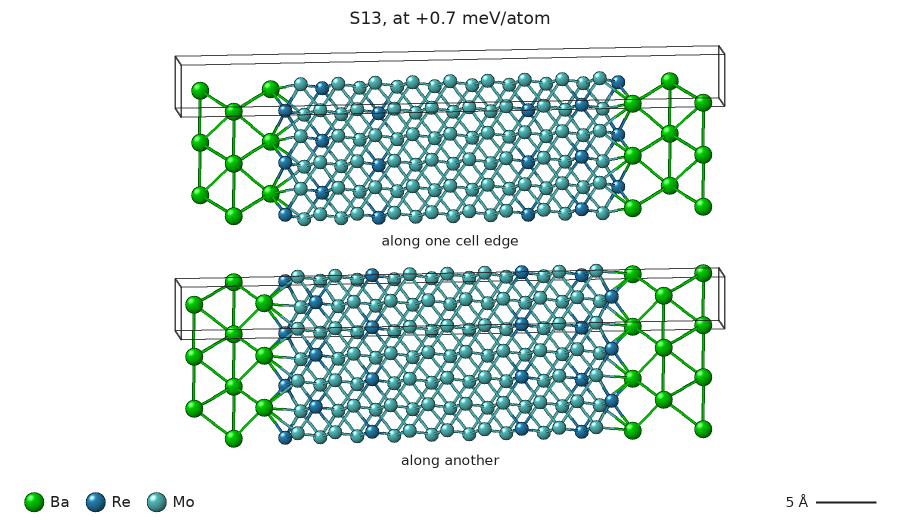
S13, at +0.7 meV/atom, seen along one cell edge (above) and along another (below), with its smallest cell outlined.

S14, with 42 atoms in the cell that was calculated:
Pm; a 4.432, b 4.432, c 45.916, α 90.0, β 90.0, γ 90.0
Ba 1b 0.000 0.500 0.992
Ba 1b 0.002 0.500 0.856
Ba 1b 0.004 0.500 0.726
Ba 1a 0.500 0.000 0.054
Ba 1a 0.501 0.000 0.924
Ba 1a 0.503 0.000 0.788
Re 1a 0.500 0.000 0.149
Re 1b 0.001 0.500 0.219
Re 1a 0.003 0.000 0.528
Re 1a 0.504 0.000 0.693
Re 1b 0.000 0.500 0.087
Re 1b 0.003 0.500 0.632
Mo 1b 0.500 0.500 0.184
Mo 1b 0.500 0.500 0.116
Mo 1a 0.501 0.000 0.287
Mo 1b 0.501 0.500 0.253
Mo 1a 0.501 0.000 0.218
Mo 1b 0.502 0.500 0.390
Mo 1a 0.502 0.000 0.356
Mo 1b 0.501 0.500 0.321
Mo 1a 0.502 0.000 0.493
Mo 1b 0.502 0.500 0.459
Mo 1a 0.502 0.000 0.425
Mo 1b 0.503 0.500 0.596
Mo 1a 0.503 0.000 0.561
Mo 1b 0.503 0.500 0.528
Mo 1a 0.003 0.000 0.665
Mo 1b 0.503 0.500 0.665
Mo 1a 0.503 0.000 0.629
Mo 1a 0.001 0.000 0.184
Mo 1b 0.000 0.500 0.151
Mo 1a 0.000 0.000 0.116
Mo 1b 0.001 0.500 0.287
Mo 1a 0.001 0.000 0.253
Mo 1a 0.002 0.000 0.390
Mo 1b 0.002 0.500 0.356
Mo 1a 0.001 0.000 0.321
Mo 1b 0.002 0.500 0.494
Mo 1a 0.002 0.000 0.459
Mo 1b 0.002 0.500 0.425
Mo 1a 0.003 0.000 0.596
Mo 1b 0.003 0.500 0.562
Ba has 12 or 16 neighbours at 3.48–4.44 Å (uncounted ones from 4.34); Re has 9 to 14 neighbours at 2.58–3.48 Å; Mo has 8 or 14 neighbours at 2.58–3.59 Å (uncounted ones from 3.13).
Volume 21.48 Å³/atom. Energy +0.8 meV/atom.

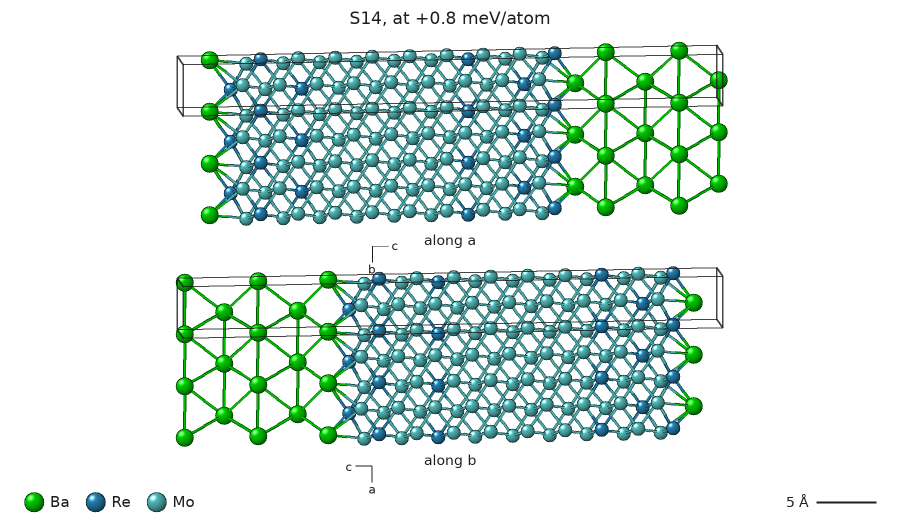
S14, at +0.8 meV/atom, seen along a (above) and along b (below), with its conventional cell outlined.

S15, with 42 atoms in the cell that was calculated:
P1; a 4.432, b 4.432, c 45.920, α 90.0, β 90.0, γ 90.0
Ba 0.005 0.500 0.966
Ba 0.504 0.001 0.035
Ba 0.006 0.499 0.836
Ba 0.501 0.999 0.164
Ba 0.002 0.500 0.102
Ba 0.505 0.000 0.898
Re 0.501 0.998 0.259
Re 0.002 0.998 0.363
Re 0.503 0.499 0.431
Re 0.506 0.999 0.803
Re 0.001 0.498 0.197
Re 0.005 0.499 0.742
Mo 0.001 0.998 0.294
Mo 0.001 0.998 0.226
Mo 0.502 0.998 0.397
Mo 0.002 0.498 0.329
Mo 0.502 0.998 0.328
Mo 0.003 0.999 0.500
Mo 0.503 0.999 0.465
Mo 0.003 0.998 0.431
Mo 0.504 0.999 0.603
Mo 0.504 0.499 0.569
Mo 0.504 0.999 0.534
Mo 0.005 0.999 0.706
Mo 0.505 0.999 0.671
Mo 0.004 0.499 0.603
Mo 0.506 0.499 0.775
Mo 0.006 0.999 0.775
Mo 0.505 0.999 0.739
Mo 0.501 0.498 0.295
Mo 0.001 0.498 0.261
Mo 0.501 0.498 0.226
Mo 0.002 0.498 0.397
Mo 0.502 0.498 0.363
Mo 0.503 0.499 0.500
Mo 0.003 0.499 0.465
Mo 0.005 0.999 0.637
Mo 0.004 0.999 0.569
Mo 0.004 0.499 0.534
Mo 0.505 0.499 0.706
Mo 0.005 0.499 0.672
Mo 0.505 0.499 0.637
Ba has 12 or 16 neighbours at 3.48–4.44 Å (uncounted ones from 4.34); Re has 9 to 14 neighbours at 2.57–3.48 Å; Mo has 8 or 14 neighbours at 2.57–3.59 Å (uncounted ones from 3.13).
Volume 21.48 Å³/atom. Energy +0.9 meV/atom.

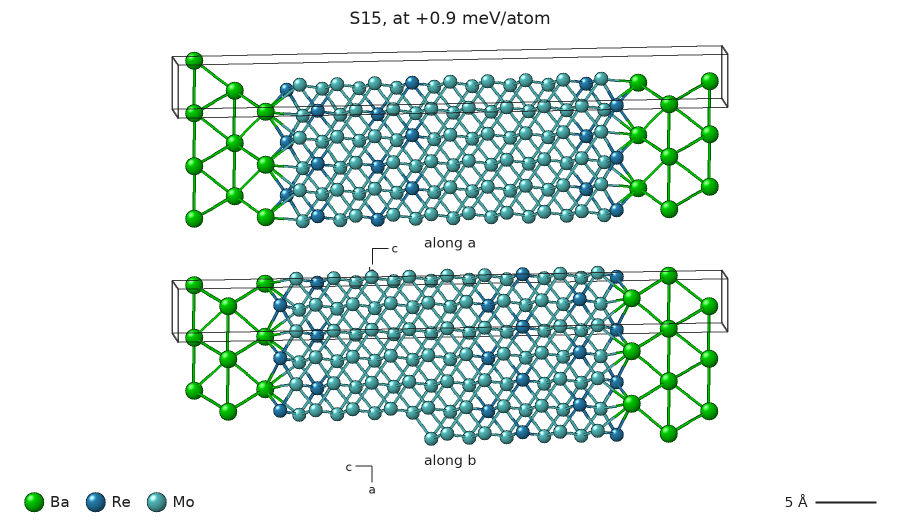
S15, at +0.9 meV/atom, seen along a (above) and along b (below), with its conventional cell outlined.

S16, with 42 atoms in the cell that was calculated:
P4mm; a 4.432, b 4.432, c 45.876, α 90.0, β 90.0, γ 90.0
Ba 1a 0.000 0.000 0.992
Ba 1a 0.000 0.000 0.856
Ba 1a 0.000 0.000 0.727
Ba 1b 0.500 0.500 0.054
Ba 1b 0.500 0.500 0.924
Ba 1b 0.500 0.500 0.788
Re 1b 0.500 0.500 0.149
Re 1a 0.000 0.000 0.494
Re 1a 0.000 0.000 0.425
Re 1b 0.500 0.500 0.694
Re 1a 0.000 0.000 0.087
Re 1a 0.000 0.000 0.632
Mo 2c 0.500 0.000 0.185
Mo 2c 0.500 0.000 0.116
Mo 1b 0.500 0.500 0.287
Mo 2c 0.500 0.000 0.253
Mo 1b 0.500 0.500 0.218
Mo 2c 0.500 0.000 0.391
Mo 1b 0.500 0.500 0.356
Mo 2c 0.500 0.000 0.322
Mo 1b 0.500 0.500 0.493
Mo 2c 0.500 0.000 0.459
Mo 1b 0.500 0.500 0.425
Mo 2c 0.500 0.000 0.596
Mo 1b 0.500 0.500 0.562
Mo 2c 0.500 0.000 0.528
Mo 2c 0.000 0.500 0.665
Mo 1b 0.500 0.500 0.629
Mo 1a 0.000 0.000 0.151
Mo 1a 0.000 0.000 0.288
Mo 1a 0.000 0.000 0.219
Mo 1a 0.000 0.000 0.357
Mo 1a 0.000 0.000 0.563
Ba has 12 or 16 neighbours at 3.48–4.43 Å (uncounted ones from 4.34); Re has 9 to 14 neighbours at 2.58–3.48 Å; Mo has 8 or 14 neighbours at 2.58–3.59 Å (uncounted ones from 3.13).
Volume 21.45 Å³/atom. Energy +1.0 meV/atom.

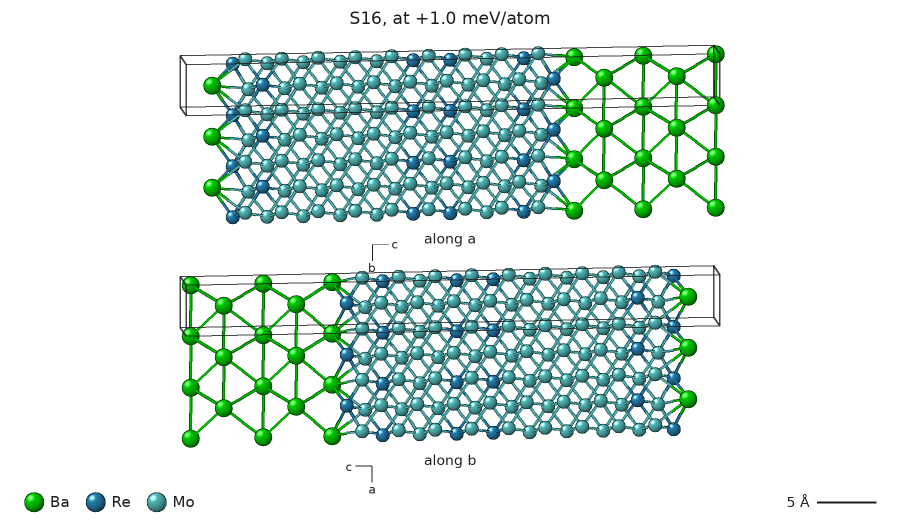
S16, at +1.0 meV/atom, seen along a (above) and along b (below), with its conventional cell outlined.

S17, with 42 atoms in the cell that was calculated:
Pmm2; a 4.432, b 4.432, c 45.909, α 90.0, β 90.0, γ 90.0
Ba 1c 0.500 0.000 0.008
Ba 1c 0.500 0.000 0.144
Ba 1c 0.500 0.000 0.274
Ba 1b 0.000 0.500 0.946
Ba 1b 0.000 0.500 0.076
Ba 1b 0.000 0.500 0.212
Re 1b 0.000 0.500 0.851
Re 1a 0.000 0.000 0.610
Re 1a 0.000 0.000 0.679
Re 1b 0.000 0.500 0.307
Re 1c 0.500 0.000 0.913
Re 1c 0.500 0.000 0.368
Mo 1d 0.500 0.500 0.816
Mo 1d 0.500 0.500 0.884
Mo 1b 0.000 0.500 0.713
Mo 1d 0.500 0.500 0.747
Mo 1b 0.000 0.500 0.782
Mo 1d 0.500 0.500 0.610
Mo 1b 0.000 0.500 0.644
Mo 1d 0.500 0.500 0.679
Mo 1b 0.000 0.500 0.507
Mo 1d 0.500 0.500 0.542
Mo 1b 0.000 0.500 0.576
Mo 1d 0.500 0.500 0.404
Mo 1b 0.000 0.500 0.439
Mo 1d 0.500 0.500 0.473
Mo 1a 0.000 0.000 0.335
Mo 1d 0.500 0.500 0.335
Mo 1b 0.000 0.500 0.371
Mo 1a 0.000 0.000 0.816
Mo 1c 0.500 0.000 0.849
Mo 1a 0.000 0.000 0.885
Mo 1c 0.500 0.000 0.713
Mo 1a 0.000 0.000 0.747
Mo 1c 0.500 0.000 0.781
Mo 1c 0.500 0.000 0.644
Mo 1c 0.500 0.000 0.507
Mo 1a 0.000 0.000 0.542
Mo 1c 0.500 0.000 0.576
Mo 1a 0.000 0.000 0.404
Mo 1c 0.500 0.000 0.438
Mo 1a 0.000 0.000 0.473
Ba has 12 or 16 neighbours at 3.48–4.44 Å (uncounted ones from 4.34); Re has 9 to 14 neighbours at 2.58–3.48 Å; Mo has 8 or 14 neighbours at 2.58–3.59 Å (uncounted ones from 3.13).
Volume 21.47 Å³/atom. Energy +1.1 meV/atom.

S18, with 42 atoms in the cell that was calculated:
Cm; a 6.268, b 6.268, c 45.889, α 90.0, β 90.0, γ 90.0
Ba 2a 0.500 0.000 0.009
Ba 2a 0.498 0.000 0.145
Ba 2a 0.500 0.000 0.274
Ba 2a 0.001 0.000 0.947
Ba 2a 0.999 0.000 0.076
Ba 2a 0.999 0.000 0.212
Re 2a 0.001 0.000 0.852
Re 2a 0.501 0.000 0.369
Re 2a 0.001 0.000 0.783
Re 2a 0.001 0.000 0.645
Re 2a 0.001 0.000 0.307
Re 2a 0.501 0.000 0.914
Mo 4b 0.251 0.250 0.816
Mo 4b 0.251 0.750 0.885
Mo 2a 0.501 0.000 0.714
Mo 4b 0.251 0.250 0.748
Mo 2a 0.501 0.000 0.782
Mo 4b 0.251 0.250 0.611
Mo 2a 0.501 0.000 0.645
Mo 4b 0.251 0.250 0.680
Mo 2a 0.501 0.000 0.508
Mo 4b 0.251 0.250 0.542
Mo 2a 0.501 0.000 0.577
Mo 4b 0.251 0.250 0.405
Mo 2a 0.501 0.000 0.439
Mo 4b 0.251 0.250 0.473
Mo 4b 0.251 0.750 0.336
Mo 2a 0.501 0.000 0.850
Mo 2a 0.001 0.000 0.714
Mo 2a 0.001 0.000 0.508
Mo 2a 0.001 0.000 0.577
Mo 2a 0.001 0.000 0.439
Mo 2a 0.001 0.000 0.372
Ba has 12 or 16 neighbours at 3.48–4.43 Å (uncounted ones from 4.34); Re has 9 to 14 neighbours at 2.58–3.48 Å (uncounted ones from 3.19); Mo has 8 or 14 neighbours at 2.58–3.59 Å (uncounted ones from 3.13).
Volume 21.46 Å³/atom. Energy +1.1 meV/atom.

S19, with 42 atoms in the cell that was calculated:
P4mm; a 4.432, b 4.432, c 45.923, α 90.0, β 90.0, γ 90.0
Ba 1a 0.000 0.000 0.008
Ba 1a 0.000 0.000 0.144
Ba 1a 0.000 0.000 0.274
Ba 1b 0.500 0.500 0.946
Ba 1b 0.500 0.500 0.076
Ba 1b 0.500 0.500 0.212
Re 1b 0.500 0.500 0.852
Re 1a 0.000 0.000 0.576
Re 1a 0.000 0.000 0.368
Re 1b 0.500 0.500 0.782
Re 1b 0.500 0.500 0.307
Re 1a 0.000 0.000 0.913
Mo 2c 0.000 0.500 0.816
Mo 2c 0.500 0.000 0.885
Mo 1a 0.000 0.000 0.713
Mo 2c 0.000 0.500 0.747
Mo 1a 0.000 0.000 0.781
Mo 2c 0.000 0.500 0.610
Mo 1a 0.000 0.000 0.644
Mo 2c 0.000 0.500 0.679
Mo 1a 0.000 0.000 0.507
Mo 2c 0.000 0.500 0.542
Mo 2c 0.000 0.500 0.404
Mo 1a 0.000 0.000 0.438
Mo 2c 0.000 0.500 0.473
Mo 2c 0.500 0.000 0.335
Mo 1a 0.000 0.000 0.849
Mo 1b 0.500 0.500 0.713
Mo 1b 0.500 0.500 0.644
Mo 1b 0.500 0.500 0.507
Mo 1b 0.500 0.500 0.576
Mo 1b 0.500 0.500 0.439
Mo 1b 0.500 0.500 0.371
Ba has 12 or 16 neighbours at 3.48–4.44 Å (uncounted ones from 4.34); Re has 9 to 14 neighbours at 2.58–3.48 Å (uncounted ones from 3.19); Mo has 8 or 14 neighbours at 2.58–3.59 Å (uncounted ones from 3.13).
Volume 21.47 Å³/atom. Energy +1.2 meV/atom.

S20, with 42 atoms in the cell that was calculated:
Pm; a 4.431, b 4.431, c 45.949, α 90.0, β 90.0, γ 90.0
Ba 1a 0.996 0.000 0.989
Ba 1a 0.999 0.000 0.853
Ba 1a 0.000 0.000 0.723
Ba 1b 0.496 0.500 0.051
Ba 1b 0.498 0.500 0.921
Ba 1b 0.499 0.500 0.785
Re 1b 0.496 0.500 0.146
Re 1b 0.998 0.500 0.387
Re 1a 0.000 0.000 0.629
Re 1b 0.497 0.500 0.215
Re 1b 0.500 0.500 0.690
Re 1a 0.996 0.000 0.084
Mo 1b 0.997 0.500 0.182
Mo 1a 0.996 0.000 0.149
Mo 1a 0.997 0.000 0.284
Mo 1b 0.997 0.500 0.250
Mo 1a 0.997 0.000 0.216
Mo 1a 0.998 0.000 0.421
Mo 1a 0.998 0.000 0.353
Mo 1b 0.997 0.500 0.318
Mo 1a 0.998 0.000 0.490
Mo 1b 0.998 0.500 0.456
Mo 1b 0.999 0.500 0.593
Mo 1a 0.999 0.000 0.559
Mo 1b 0.999 0.500 0.524
Mo 1a 0.500 0.000 0.662
Mo 1b 0.000 0.500 0.662
Mo 1a 0.497 0.000 0.182
Mo 1b 0.996 0.500 0.113
Mo 1a 0.496 0.000 0.113
Mo 1b 0.497 0.500 0.284
Mo 1a 0.497 0.000 0.250
Mo 1b 0.498 0.500 0.353
Mo 1a 0.498 0.000 0.387
Mo 1a 0.497 0.000 0.319
Mo 1b 0.499 0.500 0.490
Mo 1a 0.498 0.000 0.456
Mo 1b 0.498 0.500 0.421
Mo 1a 0.499 0.000 0.593
Mo 1b 0.499 0.500 0.558
Mo 1a 0.499 0.000 0.524
Mo 1b 0.500 0.500 0.626
Ba has 12 or 16 neighbours at 3.48–4.45 Å (uncounted ones from 4.34); Re has 9 to 14 neighbours at 2.57–3.48 Å (uncounted ones from 3.19); Mo has 8 or 14 neighbours at 2.57–3.59 Å (uncounted ones from 3.13).
Volume 21.48 Å³/atom. Energy +1.2 meV/atom.

S21, with 42 atoms in the cell that was calculated:
Pm; a 4.432, b 4.432, c 45.890, α 90.0, β 90.0, γ 90.0
Ba 1a 0.796 0.000 0.007
Ba 1a 0.796 0.000 0.143
Ba 1a 0.795 0.000 0.272
Ba 1b 0.295 0.500 0.945
Ba 1b 0.297 0.500 0.075
Ba 1b 0.296 0.500 0.211
Re 1b 0.295 0.500 0.851
Re 1b 0.795 0.500 0.471
Re 1a 0.795 0.000 0.367
Re 1b 0.295 0.500 0.781
Re 1b 0.295 0.500 0.305
Re 1a 0.795 0.000 0.912
Mo 1a 0.295 0.000 0.815
Mo 1b 0.795 0.500 0.883
Mo 1a 0.795 0.000 0.712
Mo 1a 0.295 0.000 0.746
Mo 1a 0.795 0.000 0.780
Mo 1a 0.295 0.000 0.609
Mo 1a 0.795 0.000 0.643
Mo 1a 0.295 0.000 0.678
Mo 1a 0.795 0.000 0.505
Mo 1a 0.295 0.000 0.540
Mo 1a 0.795 0.000 0.574
Mo 1a 0.295 0.000 0.403
Mo 1a 0.795 0.000 0.436
Mo 1b 0.795 0.500 0.334
Mo 1a 0.295 0.000 0.334
Mo 1b 0.795 0.500 0.815
Mo 1a 0.795 0.000 0.848
Mo 1a 0.295 0.000 0.883
Mo 1b 0.295 0.500 0.712
Mo 1b 0.795 0.500 0.746
Mo 1b 0.795 0.500 0.609
Mo 1b 0.295 0.500 0.643
Mo 1b 0.795 0.500 0.678
Mo 1b 0.295 0.500 0.506
Mo 1b 0.795 0.500 0.540
Mo 1b 0.295 0.500 0.574
Mo 1b 0.795 0.500 0.403
Mo 1b 0.295 0.500 0.437
Mo 1a 0.295 0.000 0.471
Mo 1b 0.295 0.500 0.370
Ba has 12 or 16 neighbours at 3.48–4.44 Å (uncounted ones from 4.34); Re has 9 to 14 neighbours at 2.57–3.48 Å (uncounted ones from 3.19); Mo has 8 or 14 neighbours at 2.57–3.59 Å (uncounted ones from 3.13).
Volume 21.46 Å³/atom. Energy +1.5 meV/atom.

S22, with 42 atoms in the cell that was calculated:
Pm; a 4.434, b 4.436, c 45.804, α 90.0, β 90.0, γ 90.0
Ba 1a 0.003 0.000 0.009
Ba 1a 0.002 0.000 0.146
Ba 1a 0.001 0.000 0.275
Ba 1b 0.504 0.500 0.947
Ba 1b 0.502 0.500 0.077
Ba 1b 0.501 0.500 0.213
Re 1b 0.504 0.500 0.852
Re 1b 0.002 0.500 0.335
Re 1a 0.003 0.000 0.644
Re 1a 0.002 0.000 0.507
Re 1b 0.501 0.500 0.307
Re 1a 0.004 0.000 0.914
Mo 1a 0.504 0.000 0.816
Mo 1a 0.504 0.000 0.885
Mo 1b 0.503 0.500 0.713
Mo 1a 0.504 0.000 0.748
Mo 1b 0.504 0.500 0.783
Mo 1a 0.503 0.000 0.610
Mo 1b 0.503 0.500 0.645
Mo 1a 0.503 0.000 0.679
Mo 1b 0.502 0.500 0.507
Mo 1a 0.502 0.000 0.542
Mo 1b 0.503 0.500 0.576
Mo 1a 0.502 0.000 0.404
Mo 1b 0.502 0.500 0.439
Mo 1a 0.502 0.000 0.473
Mo 1a 0.501 0.000 0.335
Mo 1b 0.502 0.500 0.371
Mo 1b 0.004 0.500 0.816
Mo 1a 0.004 0.000 0.850
Mo 1b 0.004 0.500 0.885
Mo 1a 0.003 0.000 0.713
Mo 1b 0.003 0.500 0.748
Mo 1a 0.004 0.000 0.782
Mo 1b 0.003 0.500 0.610
Mo 1b 0.003 0.500 0.679
Mo 1b 0.002 0.500 0.542
Mo 1a 0.003 0.000 0.576
Mo 1b 0.002 0.500 0.404
Mo 1a 0.002 0.000 0.438
Mo 1b 0.002 0.500 0.473
Mo 1a 0.002 0.000 0.368
Ba has 12 to 16 neighbours at 3.47–4.44 Å (uncounted ones from 4.28); Re has 8 to 14 neighbours at 2.56–3.54 Å (uncounted ones from 3.14); Mo has 8 to 14 neighbours at 2.56–3.59 Å (uncounted ones from 3.14).
Volume 21.45 Å³/atom. Energy +2.0 meV/atom.

S23, with 42 atoms in the cell that was calculated:
Pm; a 4.431, b 4.432, c 45.916, α 90.0, β 90.0, γ 90.0
Ba 1b 0.825 0.500 0.992
Ba 1b 0.825 0.500 0.856
Ba 1b 0.824 0.500 0.727
Ba 1a 0.324 0.000 0.054
Ba 1a 0.325 0.000 0.925
Ba 1a 0.325 0.000 0.789
Re 1b 0.323 0.500 0.185
Re 1a 0.323 0.000 0.149
Re 1b 0.824 0.500 0.494
Re 1a 0.324 0.000 0.694
Re 1b 0.823 0.500 0.087
Re 1b 0.824 0.500 0.632
Mo 1b 0.323 0.500 0.116
Mo 1a 0.323 0.000 0.287
Mo 1b 0.323 0.500 0.253
Mo 1a 0.323 0.000 0.218
Mo 1b 0.323 0.500 0.391
Mo 1a 0.323 0.000 0.356
Mo 1b 0.323 0.500 0.322
Mo 1a 0.324 0.000 0.493
Mo 1b 0.323 0.500 0.459
Mo 1a 0.323 0.000 0.425
Mo 1b 0.324 0.500 0.596
Mo 1a 0.324 0.000 0.562
Mo 1b 0.324 0.500 0.528
Mo 1a 0.824 0.000 0.665
Mo 1b 0.324 0.500 0.665
Mo 1a 0.324 0.000 0.630
Mo 1a 0.823 0.000 0.185
Mo 1b 0.823 0.500 0.152
Mo 1a 0.823 0.000 0.116
Mo 1b 0.823 0.500 0.288
Mo 1a 0.823 0.000 0.253
Mo 1b 0.823 0.500 0.219
Mo 1a 0.823 0.000 0.391
Mo 1b 0.823 0.500 0.356
Mo 1a 0.823 0.000 0.322
Mo 1a 0.823 0.000 0.459
Mo 1b 0.823 0.500 0.425
Mo 1a 0.824 0.000 0.596
Mo 1b 0.824 0.500 0.563
Mo 1a 0.824 0.000 0.528
Ba has 12 or 16 neighbours at 3.48–4.44 Å (uncounted ones from 4.33); Re has 9 to 14 neighbours at 2.57–3.48 Å; Mo has 8 or 14 neighbours at 2.57–3.59 Å (uncounted ones from 3.13).
Volume 21.47 Å³/atom. Energy +2.1 meV/atom.

S24, with 42 atoms in the cell that was calculated:
Pm; a 4.432, b 4.431, c 45.916, α 90.0, β 90.0, γ 90.0
Ba 1a 0.007 0.000 0.009
Ba 1a 0.006 0.000 0.145
Ba 1a 0.006 0.000 0.274
Ba 1b 0.506 0.500 0.947
Ba 1b 0.506 0.500 0.076
Ba 1b 0.507 0.500 0.212
Re 1b 0.506 0.500 0.852
Re 1a 0.005 0.000 0.576
Re 1a 0.006 0.000 0.369
Re 1b 0.006 0.500 0.816
Re 1b 0.506 0.500 0.307
Re 1a 0.006 0.000 0.913
Mo 1a 0.506 0.000 0.816
Mo 1b 0.006 0.500 0.885
Mo 1a 0.006 0.000 0.713
Mo 1a 0.506 0.000 0.748
Mo 1a 0.006 0.000 0.782
Mo 1a 0.505 0.000 0.610
Mo 1a 0.005 0.000 0.645
Mo 1a 0.505 0.000 0.679
Mo 1a 0.005 0.000 0.507
Mo 1a 0.505 0.000 0.542
Mo 1a 0.506 0.000 0.405
Mo 1a 0.006 0.000 0.438
Mo 1a 0.506 0.000 0.473
Mo 1b 0.006 0.500 0.336
Mo 1a 0.506 0.000 0.336
Mo 1b 0.506 0.500 0.783
Mo 1a 0.006 0.000 0.849
Mo 1a 0.506 0.000 0.885
Mo 1b 0.506 0.500 0.714
Mo 1b 0.006 0.500 0.748
Mo 1b 0.005 0.500 0.610
Mo 1b 0.505 0.500 0.645
Mo 1b 0.005 0.500 0.679
Mo 1b 0.505 0.500 0.508
Mo 1b 0.005 0.500 0.542
Mo 1b 0.505 0.500 0.576
Mo 1b 0.006 0.500 0.405
Mo 1b 0.506 0.500 0.439
Mo 1b 0.006 0.500 0.473
Mo 1b 0.506 0.500 0.371
Ba has 12 or 16 neighbours at 3.48–4.43 Å (uncounted ones from 4.33); Re has 9 to 14 neighbours at 2.57–3.48 Å; Mo has 8 or 14 neighbours at 2.57–3.59 Å (uncounted ones from 3.13).
Volume 21.47 Å³/atom. Energy +2.1 meV/atom.

S25, with 42 atoms in the cell that was calculated:
Pm; a 4.434, b 4.436, c 45.808, α 90.0, β 90.0, γ 90.0
Ba 1a 0.002 0.000 0.007
Ba 1a 0.002 0.000 0.143
Ba 1a 0.000 0.000 0.273
Ba 1b 0.501 0.500 0.946
Ba 1b 0.502 0.500 0.075
Ba 1b 0.501 0.500 0.211
Re 1a 0.501 0.000 0.885
Re 1a 0.501 0.000 0.678
Re 1a 0.000 0.000 0.506
Re 1b 0.500 0.500 0.306
Re 1a 0.001 0.000 0.913
Re 1a 0.000 0.000 0.368
Mo 1b 0.001 0.500 0.816
Mo 1b 0.501 0.500 0.852
Mo 1b 0.001 0.500 0.885
Mo 1b 0.501 0.500 0.713
Mo 1b 0.001 0.500 0.747
Mo 1b 0.501 0.500 0.782
Mo 1b 0.001 0.500 0.610
Mo 1b 0.501 0.500 0.644
Mo 1b 0.001 0.500 0.678
Mo 1b 0.500 0.500 0.507
Mo 1b 0.000 0.500 0.541
Mo 1b 0.501 0.500 0.576
Mo 1b 0.000 0.500 0.404
Mo 1b 0.500 0.500 0.438
Mo 1b 0.000 0.500 0.472
Mo 1a 0.500 0.000 0.335
Mo 1b 0.000 0.500 0.335
Mo 1b 0.500 0.500 0.371
Mo 1a 0.501 0.000 0.816
Mo 1a 0.001 0.000 0.849
Mo 1a 0.001 0.000 0.713
Mo 1a 0.501 0.000 0.747
Mo 1a 0.001 0.000 0.781
Mo 1a 0.501 0.000 0.610
Mo 1a 0.001 0.000 0.644
Mo 1a 0.500 0.000 0.541
Mo 1a 0.001 0.000 0.575
Mo 1a 0.500 0.000 0.404
Mo 1a 0.000 0.000 0.437
Mo 1a 0.500 0.000 0.472
Ba has 12 to 16 neighbours at 3.47–4.44 Å (uncounted ones from 4.28); Re has 8 to 14 neighbours at 2.56–3.54 Å (uncounted ones from 3.14); Mo has 8 to 14 neighbours at 2.56–3.59 Å (uncounted ones from 3.14).
Volume 21.45 Å³/atom. Energy +2.1 meV/atom.

S26, with 42 atoms in the cell that was calculated:
P1; a 4.434, b 4.436, c 45.809, α 90.0, β 90.0, γ 90.0
Ba 0.479 0.545 0.051
Ba 0.981 0.046 0.852
Ba 0.980 0.047 0.723
Ba 0.481 0.545 0.921
Ba 0.980 0.046 0.988
Ba 0.481 0.546 0.784
Re 0.479 0.545 0.145
Re 0.980 0.547 0.663
Re 0.979 0.046 0.353
Re 0.479 0.546 0.490
Re 0.480 0.547 0.690
Re 0.979 0.045 0.084
Mo 0.979 0.545 0.181
Mo 0.979 0.545 0.112
Mo 0.479 0.546 0.284
Mo 0.979 0.546 0.250
Mo 0.479 0.545 0.215
Mo 0.979 0.546 0.387
Mo 0.479 0.546 0.353
Mo 0.979 0.546 0.319
Mo 0.479 0.046 0.525
Mo 0.479 0.046 0.387
Mo 0.979 0.546 0.456
Mo 0.979 0.546 0.593
Mo 0.479 0.546 0.559
Mo 0.979 0.546 0.525
Mo 0.480 0.046 0.663
Mo 0.479 0.546 0.627
Mo 0.479 0.045 0.181
Mo 0.979 0.045 0.148
Mo 0.479 0.045 0.112
Mo 0.979 0.046 0.284
Mo 0.479 0.046 0.250
Mo 0.979 0.045 0.216
Mo 0.479 0.546 0.422
Mo 0.479 0.046 0.319
Mo 0.979 0.046 0.491
Mo 0.479 0.046 0.456
Mo 0.979 0.046 0.422
Mo 0.479 0.046 0.593
Mo 0.979 0.046 0.560
Mo 0.979 0.046 0.630
Ba has 12 to 16 neighbours at 3.47–4.44 Å (uncounted ones from 4.27); Re has 8 to 14 neighbours at 2.56–3.55 Å (uncounted ones from 3.14); Mo has 8 to 14 neighbours at 2.56–3.59 Å (uncounted ones from 3.14).
Volume 21.45 Å³/atom. Energy +2.1 meV/atom.

S27, with 42 atoms in the cell that was calculated:
P1; a 4.434, b 4.436, c 45.775, α 90.0, β 90.0, γ 90.0
Ba 0.992 0.006 0.008
Ba 0.992 0.009 0.144
Ba 0.993 0.011 0.273
Ba 0.491 0.505 0.946
Ba 0.492 0.508 0.075
Ba 0.493 0.510 0.212
Re 0.491 0.505 0.851
Re 0.993 0.510 0.333
Re 0.992 0.007 0.643
Re 0.492 0.009 0.471
Re 0.493 0.510 0.305
Re 0.991 0.005 0.913
Mo 0.991 0.505 0.815
Mo 0.991 0.505 0.884
Mo 0.492 0.506 0.712
Mo 0.991 0.506 0.746
Mo 0.491 0.506 0.781
Mo 0.992 0.508 0.609
Mo 0.492 0.507 0.643
Mo 0.992 0.507 0.677
Mo 0.492 0.508 0.505
Mo 0.492 0.508 0.574
Mo 0.992 0.508 0.540
Mo 0.992 0.510 0.402
Mo 0.492 0.509 0.437
Mo 0.992 0.509 0.471
Mo 0.493 0.010 0.333
Mo 0.493 0.510 0.369
Mo 0.491 0.005 0.815
Mo 0.991 0.005 0.848
Mo 0.491 0.005 0.884
Mo 0.992 0.006 0.712
Mo 0.491 0.006 0.746
Mo 0.991 0.006 0.780
Mo 0.492 0.008 0.609
Mo 0.492 0.007 0.677
Mo 0.992 0.009 0.505
Mo 0.492 0.008 0.540
Mo 0.992 0.008 0.574
Mo 0.492 0.010 0.402
Mo 0.992 0.009 0.436
Mo 0.993 0.010 0.366
Ba has 12 to 16 neighbours at 3.47–4.44 Å (uncounted ones from 4.28); Re has 8 to 14 neighbours at 2.56–3.54 Å (uncounted ones from 3.14); Mo has 8 to 14 neighbours at 2.56–3.59 Å (uncounted ones from 3.14).
Volume 21.44 Å³/atom. Energy +2.2 meV/atom.

S28, with 42 atoms in the cell that was calculated:
Pm; a 4.433, b 4.434, c 45.907, α 90.0, β 90.0, γ 90.0
Ba 1a 0.999 0.000 0.007
Ba 1a 0.997 0.000 0.143
Ba 1a 0.999 0.000 0.273
Ba 1b 0.500 0.500 0.945
Ba 1b 0.497 0.500 0.075
Ba 1b 0.498 0.500 0.211
Re 1b 0.500 0.500 0.852
Re 1a 0.500 0.000 0.884
Re 1a 0.999 0.000 0.506
Re 1b 0.499 0.500 0.306
Re 1a 0.000 0.000 0.912
Re 1a 0.999 0.000 0.368
Mo 1a 0.500 0.000 0.816
Mo 1b 0.500 0.500 0.713
Mo 1a 0.500 0.000 0.747
Mo 1b 0.500 0.500 0.782
Mo 1a 0.499 0.000 0.609
Mo 1b 0.500 0.500 0.644
Mo 1a 0.500 0.000 0.678
Mo 1b 0.499 0.500 0.507
Mo 1a 0.499 0.000 0.541
Mo 1b 0.499 0.500 0.575
Mo 1a 0.499 0.000 0.404
Mo 1b 0.499 0.500 0.438
Mo 1a 0.499 0.000 0.472
Mo 1b 0.999 0.500 0.335
Mo 1a 0.499 0.000 0.335
Mo 1b 0.499 0.500 0.371
Mo 1b 0.000 0.500 0.816
Mo 1a 0.000 0.000 0.849
Mo 1b 0.000 0.500 0.884
Mo 1a 0.000 0.000 0.713
Mo 1b 0.000 0.500 0.747
Mo 1a 0.000 0.000 0.781
Mo 1b 0.999 0.500 0.609
Mo 1a 0.000 0.000 0.644
Mo 1b 0.000 0.500 0.678
Mo 1b 0.999 0.500 0.541
Mo 1a 0.999 0.000 0.575
Mo 1b 0.999 0.500 0.404
Mo 1a 0.999 0.000 0.437
Mo 1b 0.999 0.500 0.472
Ba has 12 or 16 neighbours at 3.48–4.45 Å (uncounted ones from 4.29); Re has 8 to 14 neighbours at 2.55–3.57 Å (uncounted ones from 3.13); Mo has 8 or 14 neighbours at 2.55–3.59 Å (uncounted ones from 3.13).
Volume 21.48 Å³/atom. Energy +2.2 meV/atom.

S29, with 42 atoms in the cell that was calculated:
Pmm2; a 4.434, b 4.436, c 45.768, α 90.0, β 90.0, γ 90.0
Ba 1a 0.000 0.000 0.009
Ba 1a 0.000 0.000 0.145
Ba 1a 0.000 0.000 0.275
Ba 1d 0.500 0.500 0.948
Ba 1d 0.500 0.500 0.077
Ba 1d 0.500 0.500 0.213
Re 1c 0.500 0.000 0.888
Re 1a 0.000 0.000 0.784
Re 1a 0.000 0.000 0.647
Re 1d 0.500 0.500 0.308
Re 1a 0.000 0.000 0.915
Re 1a 0.000 0.000 0.370
Mo 1c 0.500 0.000 0.818
Mo 1d 0.500 0.500 0.855
Mo 1d 0.500 0.500 0.716
Mo 1c 0.500 0.000 0.750
Mo 1d 0.500 0.500 0.785
Mo 1c 0.500 0.000 0.612
Mo 1d 0.500 0.500 0.647
Mo 1c 0.500 0.000 0.681
Mo 1d 0.500 0.500 0.509
Mo 1c 0.500 0.000 0.544
Mo 1d 0.500 0.500 0.578
Mo 1c 0.500 0.000 0.406
Mo 1d 0.500 0.500 0.441
Mo 1c 0.500 0.000 0.475
Mo 1b 0.000 0.500 0.337
Mo 1c 0.500 0.000 0.337
Mo 1d 0.500 0.500 0.373
Mo 1b 0.000 0.500 0.819
Mo 1a 0.000 0.000 0.852
Mo 1b 0.000 0.500 0.888
Mo 1a 0.000 0.000 0.715
Mo 1b 0.000 0.500 0.750
Mo 1b 0.000 0.500 0.612
Mo 1b 0.000 0.500 0.681
Mo 1a 0.000 0.000 0.509
Mo 1b 0.000 0.500 0.544
Mo 1a 0.000 0.000 0.578
Mo 1b 0.000 0.500 0.406
Mo 1a 0.000 0.000 0.440
Mo 1b 0.000 0.500 0.475
Ba has 12 to 16 neighbours at 3.47–4.44 Å (uncounted ones from 4.28); Re has 8 to 14 neighbours at 2.56–3.55 Å (uncounted ones from 3.14); Mo has 8 to 14 neighbours at 2.56–3.59 Å (uncounted ones from 3.14).
Volume 21.44 Å³/atom. Energy +2.2 meV/atom.

S30, with 42 atoms in the cell that was calculated:
Pm; a 4.433, b 4.434, c 45.889, α 90.0, β 90.0, γ 90.0
Ba 1b 0.001 0.500 0.008
Ba 1b 0.000 0.500 0.144
Ba 1b 0.999 0.500 0.274
Ba 1a 0.502 0.000 0.946
Ba 1a 0.500 0.000 0.076
Ba 1a 0.500 0.000 0.212
Re 1a 0.502 0.000 0.853
Re 1b 0.502 0.500 0.885
Re 1b 0.000 0.500 0.576
Re 1b 0.999 0.500 0.368
Re 1a 0.499 0.000 0.307
Re 1b 0.002 0.500 0.913
Mo 1a 0.002 0.000 0.816
Mo 1b 0.001 0.500 0.713
Mo 1a 0.001 0.000 0.748
Mo 1b 0.002 0.500 0.782
Mo 1a 0.000 0.000 0.610
Mo 1b 0.001 0.500 0.644
Mo 1a 0.001 0.000 0.679
Mo 1b 0.000 0.500 0.507
Mo 1a 0.000 0.000 0.542
Mo 1a 0.999 0.000 0.404
Mo 1b 0.999 0.500 0.438
Mo 1a 0.999 0.000 0.473
Mo 1b 0.499 0.500 0.335
Mo 1a 0.999 0.000 0.335
Mo 1b 0.502 0.500 0.816
Mo 1b 0.002 0.500 0.849
Mo 1a 0.002 0.000 0.885
Mo 1a 0.501 0.000 0.714
Mo 1b 0.501 0.500 0.748
Mo 1a 0.502 0.000 0.783
Mo 1b 0.500 0.500 0.610
Mo 1a 0.501 0.000 0.645
Mo 1b 0.501 0.500 0.679
Mo 1a 0.500 0.000 0.507
Mo 1b 0.500 0.500 0.542
Mo 1a 0.500 0.000 0.576
Mo 1b 0.499 0.500 0.404
Mo 1a 0.499 0.000 0.439
Mo 1b 0.499 0.500 0.473
Mo 1a 0.499 0.000 0.371
Ba has 12 or 16 neighbours at 3.48–4.44 Å (uncounted ones from 4.29); Re has 8 to 14 neighbours at 2.55–3.57 Å (uncounted ones from 3.13); Mo has 8 or 14 neighbours at 2.55–3.59 Å (uncounted ones from 3.13).
Volume 21.47 Å³/atom. Energy +2.3 meV/atom.

S31, with 42 atoms in the cell that was calculated:
P1; a 4.433, b 4.434, c 45.833, α 90.0, β 90.0, γ 90.0
Ba 0.999 0.497 0.008
Ba 0.001 0.496 0.143
Ba 0.000 0.496 0.273
Ba 0.499 0.000 0.946
Ba 0.501 0.996 0.075
Ba 0.501 0.996 0.211
Re 0.499 0.000 0.852
Re 0.499 0.500 0.885
Re 0.999 0.998 0.541
Re 0.499 0.996 0.306
Re 0.999 0.500 0.913
Re 0.999 0.497 0.368
Mo 0.499 0.500 0.816
Mo 0.499 0.999 0.713
Mo 0.499 0.499 0.748
Mo 0.499 0.000 0.782
Mo 0.499 0.498 0.610
Mo 0.499 0.999 0.644
Mo 0.499 0.499 0.679
Mo 0.498 0.998 0.507
Mo 0.499 0.498 0.541
Mo 0.499 0.998 0.575
Mo 0.499 0.497 0.404
Mo 0.499 0.997 0.438
Mo 0.499 0.497 0.472
Mo 0.999 0.996 0.335
Mo 0.499 0.496 0.335
Mo 0.499 0.997 0.370
Mo 0.999 0.000 0.816
Mo 0.999 0.500 0.849
Mo 0.999 0.000 0.885
Mo 0.999 0.499 0.713
Mo 0.999 0.999 0.748
Mo 0.999 0.500 0.781
Mo 0.999 0.998 0.610
Mo 0.999 0.499 0.644
Mo 0.999 0.999 0.679
Mo 0.998 0.498 0.506
Mo 0.999 0.498 0.575
Mo 0.999 0.997 0.404
Mo 0.999 0.497 0.437
Mo 0.999 0.997 0.472
Ba has 12 or 16 neighbours at 3.48–4.43 Å (uncounted ones from 4.29); Re has 8 to 14 neighbours at 2.55–3.57 Å (uncounted ones from 3.13); Mo has 8 or 14 neighbours at 2.55–3.59 Å (uncounted ones from 3.13).
Volume 21.45 Å³/atom. Energy +2.3 meV/atom.

S32, with 42 atoms in the cell that was calculated:
P1; a 4.432, b 4.432, c 45.943, α 90.0, β 90.0, γ 90.0
Ba 0.175 0.500 0.008
Ba 0.173 0.501 0.144
Ba 0.174 0.498 0.273
Ba 0.676 0.000 0.945
Ba 0.674 0.001 0.076
Ba 0.674 0.000 0.212
Re 0.676 0.499 0.815
Re 0.676 0.999 0.851
Re 0.676 0.998 0.713
Re 0.674 0.998 0.306
Re 0.177 0.500 0.912
Re 0.174 0.498 0.368
Mo 0.676 0.499 0.884
Mo 0.676 0.499 0.747
Mo 0.676 0.999 0.782
Mo 0.676 0.498 0.610
Mo 0.676 0.998 0.644
Mo 0.676 0.498 0.678
Mo 0.675 0.998 0.507
Mo 0.675 0.498 0.541
Mo 0.675 0.998 0.576
Mo 0.675 0.497 0.404
Mo 0.675 0.997 0.438
Mo 0.675 0.497 0.472
Mo 0.174 0.998 0.335
Mo 0.674 0.498 0.335
Mo 0.674 0.998 0.371
Mo 0.176 0.999 0.815
Mo 0.176 0.499 0.848
Mo 0.176 0.999 0.884
Mo 0.176 0.498 0.713
Mo 0.176 0.999 0.747
Mo 0.176 0.499 0.781
Mo 0.176 0.998 0.610
Mo 0.176 0.498 0.644
Mo 0.176 0.998 0.678
Mo 0.175 0.498 0.506
Mo 0.175 0.998 0.541
Mo 0.175 0.498 0.575
Mo 0.175 0.997 0.404
Mo 0.175 0.497 0.437
Mo 0.175 0.997 0.472
Ba has 12 or 16 neighbours at 3.48–4.44 Å (uncounted ones from 4.34); Re has 9 to 14 neighbours at 2.57–3.49 Å; Mo has 8 or 14 neighbours at 2.57–3.60 Å (uncounted ones from 3.13).
Volume 21.48 Å³/atom. Energy +2.3 meV/atom.
